# Charges and bonding: Cs3ReS3F, polymorph S3

The nominal charges in Cs3ReS3F are Cs +1, Re +4, S -2 and F -1.

It is one ordered structure, in space group Cm.

Bader's analysis divides space at the surfaces across which the electron density has no gradient, so that each nucleus has a basin. The basins were found in the density of all electrons, rebuilt from the projector-augmented waves, with the weights of Yu and Trinkle in critic2. The smooth valence density was then added up in them, since a grid can't resolve the cusps at the nuclei.

The cell has 16 atoms, and these vectors in Å, which fix the axes x, y and z and all fractional coordinates: a₁ = (0.0000, 7.8933, 0.0000); a₂ = (-1.7819, 0.0000, 7.8145); a₃ = (7.8079, -3.9466, -0.0062). The density is that of r²SCAN+rVV10 in VASP at 600 eV, on a 4×3×3 mesh of k-points, and is tabulated on a grid of 120×120×128 points.

```
       N       E                     dE             d eps       ncg     rms          rms(c)
DAV:   1    -0.342025133631E+03   -0.34203E+03   -0.41739E+00  3616   0.110E+01    0.261E+01
DAV:   2    -0.342015875585E+03    0.92580E-02   -0.20935E-01  4646   0.303E+00    0.216E+01
DAV:   3    -0.342036864121E+03   -0.20989E-01   -0.24488E-01  4600   0.262E+00    0.565E+00
DAV:   4    -0.342025343314E+03    0.11521E-01   -0.21554E-01  4360   0.283E+00    0.274E+00
DAV:   5    -0.342010448357E+03    0.14895E-01   -0.43375E-02  4024   0.108E+00    0.165E+00
DAV:   6    -0.342010529071E+03   -0.80714E-04   -0.11887E-02  4726   0.700E-01    0.709E-01
DAV:   7    -0.342010574451E+03   -0.45380E-04   -0.87008E-04  4256   0.144E-01    0.291E-01
DAV:   8    -0.342010553509E+03    0.20942E-04   -0.14070E-04  4676   0.730E-02    0.246E-01
DAV:   9    -0.342010566454E+03   -0.12945E-04   -0.70297E-05  4040   0.477E-02    0.263E-01
DAV:  10    -0.342010556909E+03    0.95453E-05   -0.27645E-05  2976   0.405E-02    0.501E-02
DAV:  11    -0.342010557582E+03   -0.67361E-06   -0.31748E-06  2192   0.108E-02
   1 F= -.34201056E+03 E0= -.34201056E+03  d E =-.880607E-12
```

This is critic2's table, with the atoms in order of atomic number. Volumes are in bohr³, each of 0.14818 Å³. The last column has the valence electrons in each basin, and the columns cp, ncp and mult, which label the sites, aren't used. Nor are Pop and Lap, the sums of the whole density and its Laplacian, which the cusps spoil.

```
* Integrated atomic properties
# Integrable properties 1 to 4
# Id   cp   ncp   Name  Z   mult     Volume            Pop             Lap          electrons
  1    1    1      F    9   --   1.15838533E+02  9.88138812E+00  4.56313179E+00  7.88088433E+00
  2    2    1      F    9   --   1.15833208E+02  9.88054191E+00  3.10449208E-01  7.88085259E+00
  3    3    2      S    16  --   2.12836548E+02  1.70426477E+01 -1.55619741E+00  6.89082511E+00
  4    4    3      S    16  --   2.23312346E+02  1.67407818E+01  1.80193926E+00  6.86064727E+00
  5    5    2      S    16  --   2.12704052E+02  1.66507348E+01  1.24641361E+00  6.89039451E+00
  6    6    3      S    16  --   2.23086331E+02  1.67234795E+01  1.75675425E-01  6.85997438E+00
  7    7    4      S    16  --   2.39185113E+02  1.66723972E+01 -7.25812580E-01  6.87106797E+00
  8    8    4      S    16  --   2.39084032E+02  1.67438993E+01 -6.71463099E-01  6.87079327E+00
  9    9    5      Cs   55  --   2.27160498E+02  6.47625836E+01  2.15905870E+01  8.18051947E+00
  10   10   6      Cs   55  --   2.40876990E+02  5.18995560E+01 -2.63616878E+01  8.16671915E+00
  11   11   7      Cs   55  --   2.39007681E+02  5.25503496E+01  1.03492816E-01  8.16779380E+00
  12   12   8      Cs   55  --   2.48338775E+02  5.31397252E+01  1.20567455E+00  8.15370558E+00
  13   13   9      Cs   55  --   2.26664528E+02  5.21926682E+01  9.06649687E-01  8.17406330E+00
  14   14   10     Cs   55  --   2.30528001E+02  5.26681190E+01 -1.29846404E+00  8.16196995E+00
  15   15   11     Re   75  --   1.27498108E+02  7.03686726E+01  7.84088550E-02  1.39948778E+01
  16   16   11     Re   75  --   1.27507496E+02  7.00475672E+01 -1.36879727E+00  1.39949114E+01
------------------------------------------------------------------------------------------------
  Sum                            3.24946224E+03  5.87965112E+02 -2.33570940E-11  1.34000000E+02
```

critic2 took 9.8 s, reading the grids included, with 16 threads (Intel(R) Xeon(R) Processor).

The basins hold 134.000 of the cell's 134 valence electrons, and fill 481.52 of its 481.52 Å³. An atom's charge is the valence count that the calculation gives it, less the electrons N in its basin. Its radius is that of a sphere of the basin's volume.

| Site | Atoms | Fractional position | Valence | N | Charge (e) | Volume (Å³) | Radius (Å) |
| --- | --- | --- | --- | --- | --- | --- | --- |
| Cs1 | 1 | 0.376 0.457 0.751 | 9 | 8.181 | +0.819 | 33.66 | 2.00 |
| Cs2 | 1 | 0.888 0.538 0.777 | 9 | 8.167 | +0.833 | 35.69 | 2.04 |
| Cs3 | 1 | 0.163 0.077 0.327 | 9 | 8.168 | +0.832 | 35.42 | 2.04 |
| Cs4 | 1 | 0.724 0.083 0.447 | 9 | 8.154 | +0.846 | 36.80 | 2.06 |
| Cs5 | 1 | 0.652 0.520 0.303 | 9 | 8.174 | +0.826 | 33.59 | 2.00 |
| Cs6 | 1 | 0.143 0.532 0.286 | 9 | 8.162 | +0.838 | 34.16 | 2.01 |
| Re | 2 | 0.595 0.952 0.894 | 15 | 13.995 | +1.005 | 18.89 | 1.65 |
| S1 | 2 | 0.323 0.789 0.077 | 6 | 6.891 | -0.891 | 31.53 | 1.96 |
| S2 | 2 | 0.526 0.832 0.622 | 6 | 6.860 | -0.860 | 33.07 | 1.99 |
| S3 | 2 | 0.262 0.219 0.988 | 6 | 6.871 | -0.871 | 35.44 | 2.04 |
| F | 2 | 0.491 0.360 0.482 | 7 | 7.881 | -0.881 | 17.17 | 1.60 |

For an error bar the charges were found again in r²SCAN with lighter settings: 500 eV, a 2×2×2 mesh, a grid of 96×96×108 points and no rVV10.

```
* Integrated atomic properties
# Integrable properties 1 to 4
# Id   cp   ncp   Name  Z   mult     Volume            Pop             Lap          electrons
  1    1    1      F    9   --   1.15764315E+02  9.85742587E+00  1.17951187E+01  7.88023972E+00
  2    2    1      F    9   --   1.15735922E+02  9.85418266E+00 -1.49359843E+00  7.88019190E+00
  3    3    2      S    16  --   2.12660982E+02  1.67502507E+01  5.04921977E-01  6.88506716E+00
  4    4    3      S    16  --   2.23208618E+02  1.66356282E+01 -3.09935481E+00  6.85365321E+00
  5    5    2      S    16  --   2.12394534E+02  1.65610139E+01  8.17118441E-01  6.88419612E+00
  6    6    3      S    16  --   2.22751049E+02  1.79201077E+01  4.09958613E+00  6.85221578E+00
  7    7    4      S    16  --   2.38812551E+02  1.70084966E+01  3.10198319E+00  6.86430067E+00
  8    8    4      S    16  --   2.38660718E+02  1.74554657E+01 -2.28737148E+00  6.86403600E+00
  9    9    5      Cs   55  --   2.27322626E+02  7.72249665E+01 -8.43706904E-02  8.18024208E+00
  10   10   6      Cs   55  --   2.41005173E+02  5.13499389E+01 -1.53412392E+01  8.16499832E+00
  11   11   7      Cs   55  --   2.39000595E+02  5.06478098E+01  3.05477136E+00  8.16649220E+00
  12   12   8      Cs   55  --   2.48442883E+02  5.28736993E+01 -1.25699022E+00  8.15230690E+00
  13   13   9      Cs   55  --   2.26769299E+02  5.32763718E+01  6.70808548E+00  8.17385262E+00
  14   14   10     Cs   55  --   2.30595408E+02  5.55959940E+01 -7.52165945E+00  8.16142491E+00
  15   15   11     Re   75  --   1.28152714E+02  6.73615950E+01  1.94559223E+00  1.20183237E+01
  16   16   11     Re   75  --   1.28184853E+02  6.74668110E+01 -9.42593286E-01  1.20184569E+01
------------------------------------------------------------------------------------------------
  Sum                            3.24946224E+03  5.97839758E+02 -2.16293650E-12  1.29999998E+02
```

critic2 took 3.4 s, reading the grids included, with 16 threads (Intel(R) Xeon(R) Processor).

Then they were found with those settings in the hybrid HSE06.

```
       N       E                     dE             d eps       ncg     rms          rms(c)
DAV:   1    -0.104068137272E+03   -0.10407E+03   -0.24249E+00  1480   0.102E+01    0.242E+01
DAV:   2    -0.104069043545E+03   -0.90627E-03   -0.24476E-01  1712   0.485E+00    0.257E+01
DAV:   3    -0.104067338810E+03    0.17047E-02   -0.35319E-02  1824   0.194E+00    0.203E+01
DAV:   4    -0.104066160844E+03    0.11780E-02   -0.57323E-03  1528   0.525E-01    0.155E+01
DAV:   5    -0.104064647685E+03    0.15132E-02   -0.19823E-03  1048   0.291E-01    0.118E+01
DAV:   6    -0.104064471738E+03    0.17595E-03   -0.19085E-03  1120   0.286E-01    0.905E+00
DAV:   7    -0.104064412260E+03    0.59478E-04   -0.32956E-04   640   0.301E-01    0.684E+00
DAV:   8    -0.104064386849E+03    0.25411E-04   -0.35559E-04   656   0.293E-01    0.520E+00
DAV:   9    -0.104064409602E+03   -0.22753E-04   -0.40114E-04   688   0.261E-01    0.392E+00
DAV:  10    -0.104064435544E+03   -0.25942E-04   -0.24009E-04   624   0.282E-01    0.300E+00
DAV:  11    -0.104064461443E+03   -0.25899E-04   -0.20952E-04   624   0.238E-01    0.227E+00
DAV:  12    -0.104064485607E+03   -0.24164E-04   -0.17475E-04   624   0.247E-01    0.175E+00
DAV:  13    -0.104064506735E+03   -0.21128E-04   -0.15081E-04   624   0.208E-01    0.133E+00
DAV:  14    -0.104064523922E+03   -0.17187E-04   -0.11913E-04   624   0.208E-01
   1 F= -.10406452E+03 E0= -.10406452E+03  d E =-.148063E-28
```

```
* Integrated atomic properties
# Integrable properties 1 to 4
# Id   cp   ncp   Name  Z   mult     Volume            Pop             Lap          electrons
  1    1    1      F    9   --   1.16024440E+02  9.86814631E+00  9.81599258E+00  7.89025905E+00
  2    2    1      F    9   --   1.15991196E+02  9.86509778E+00 -1.50128306E+00  7.89041278E+00
  3    3    2      S    16  --   2.12771567E+02  1.67540434E+01  4.46291057E-01  6.88898989E+00
  4    4    3      S    16  --   2.23227757E+02  1.66379008E+01 -3.29501979E+00  6.85628562E+00
  5    5    2      S    16  --   2.12499839E+02  1.65647898E+01  6.10740181E-01  6.88810956E+00
  6    6    3      S    16  --   2.22762060E+02  1.79223682E+01  3.93828648E+00  6.85483311E+00
  7    7    4      S    16  --   2.38885357E+02  1.70111069E+01  3.04899019E+00  6.86740527E+00
  8    8    4      S    16  --   2.38688658E+02  1.74579647E+01 -2.00562196E+00  6.86702321E+00
  9    9    5      Cs   55  --   2.26728704E+02  7.72209293E+01  2.83528601E+00  8.17549926E+00
  10   10   6      Cs   55  --   2.40669430E+02  5.13463670E+01 -1.53245051E+01  8.16179230E+00
  11   11   7      Cs   55  --   2.38586047E+02  5.06444192E+01  2.96987810E+00  8.16317996E+00
  12   12   8      Cs   55  --   2.48018168E+02  5.28696636E+01 -1.12934030E+00  8.14856618E+00
  13   13   9      Cs   55  --   2.26495599E+02  5.32724409E+01  6.67942307E+00  8.16997673E+00
  14   14   10     Cs   55  --   2.30335939E+02  5.55917666E+01 -7.51128599E+00  8.15742409E+00
  15   15   11     Re   75  --   1.28871876E+02  6.73536973E+01  1.67955965E+00  1.20100599E+01
  16   16   11     Re   75  --   1.28905603E+02  6.74588972E+01 -1.25739115E+00  1.20101813E+01
------------------------------------------------------------------------------------------------
  Sum                            3.24946224E+03  5.97839599E+02 -2.40780729E-11  1.29999998E+02
```

The error bar is the root of the sum of the squares of the two changes in each element's mean. It covers the settings and the choice between these two functionals, and not the choice of how to divide space.

| Element | First run (e) | Lighter settings (e) | HSE06 (e) | ± |
| --- | --- | --- | --- | --- |
| Cs | +0.833 | +0.833 | +0.837 | 0.004 |
| Re | +1.005 | +0.982 | +0.990 | 0.025 |
| S | -0.874 | -0.867 | -0.870 | 0.007 |
| F | -0.881 | -0.880 | -0.890 | 0.010 |

Hirshfeld's rule divides space otherwise. It shares the density at each point among the atoms in proportion to their free, neutral densities, and usually gives smaller charges. Here it was applied to the smooth valence density of the first run.

```
* Integrated atomic properties
# Integrable properties 1 to 4
# Id   cp   ncp   Name  Z   mult     Volume            Pop             Lap          electrons
  1    1    1      F    9   --   7.51383368E+01  9.43118216E+00 -1.82441869E+00  7.43026893E+00
  2    2    1      F    9   --   7.51382227E+01  9.43036582E+00 -1.82418832E+00  7.43026706E+00
  3    3    2      S    16  --   1.58923009E+02  1.63683731E+01 -8.39152010E-01  6.22070853E+00
  4    4    3      S    16  --   1.63329869E+02  1.60708701E+01 -8.22668288E-01  6.19466649E+00
  5    5    2      S    16  --   1.58922885E+02  1.59768881E+01 -8.35820236E-01  6.22070721E+00
  6    6    3      S    16  --   1.63329798E+02  1.60542388E+01 -8.21550191E-01  6.19466576E+00
  7    7    4      S    16  --   1.69985319E+02  1.59928285E+01 -8.38627814E-01  6.19519470E+00
  8    8    4      S    16  --   1.69985137E+02  1.60646065E+01 -8.39143240E-01  6.19519724E+00
  9    9    5      Cs   55  --   2.82829379E+02  6.53299150E+01  1.55845560E+00  8.74150781E+00
  10   10   6      Cs   55  --   3.02821441E+02  5.24284230E+01  1.32779883E+00  8.69011796E+00
  11   11   7      Cs   55  --   3.00717041E+02  5.31030778E+01  1.41534320E+00  8.71460659E+00
  12   12   8      Cs   55  --   3.10014507E+02  5.36876701E+01  1.44957102E+00  8.69618620E+00
  13   13   9      Cs   55  --   2.84182219E+02  5.27549895E+01  1.49577046E+00  8.73154655E+00
  14   14   10     Cs   55  --   2.87948997E+02  5.32055449E+01  1.38034815E+00  8.69459159E+00
  15   15   11     Re   75  --   1.73098035E+02  7.11936385E+01  5.89326050E-03  1.48248824E+01
  16   16   11     Re   75  --   1.73098045E+02  7.08724998E+01  1.23882627E-02  1.48248848E+01
------------------------------------------------------------------------------------------------
  Sum                            3.24946224E+03  5.87965112E+02 -3.34165057E-11  1.34000000E+02
```

critic2 took 41.0 s, reading the grids included, with 16 threads (Intel(R) Xeon(R) Processor).

| Element | Valence | Mean N | Hirshfeld charge (e) | Bader charge (e) |
| --- | --- | --- | --- | --- |
| Cs | 9 | 8.711 | +0.289 | +0.833 |
| Re | 15 | 14.825 | +0.175 | +1.005 |
| S | 6 | 6.204 | -0.204 | -0.874 |
| F | 7 | 7.430 | -0.430 | -0.881 |

The nominal charges are oxidation states that were assumed with the composition, and not calculated, so they need not be this structure's. Against them the mean Bader charges are Cs +0.83 for +1 (83%), Re +1.01 for +4 (25%), S -0.87 for -2 (44%) and F -0.88 for -1 (88%).

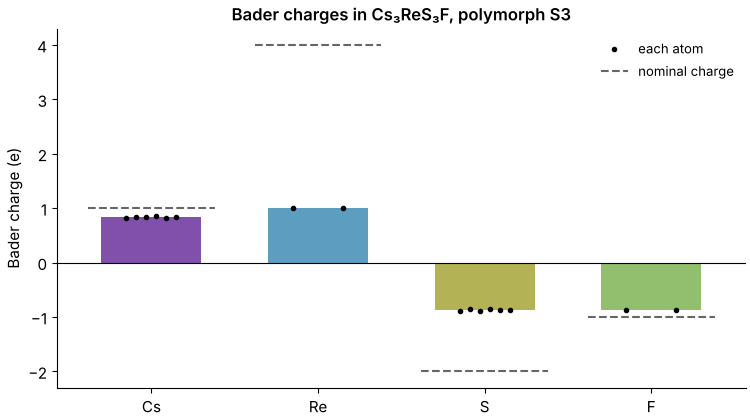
The Bader charge of each atom (dots) and each element's mean (bars), with the assumed nominal charges (dashed).

Neighbours are pairs with no third atom in the sphere that they span, and within 1.2 times either atom's nearest distance, with each distance scaled by the two covalent radii. A contact with under a fifth of the density of the densest one between the same elements is left out, as is one whose line dips twice. Along each pair's straight line the density of all electrons was interpolated, and its least value found. That lies close to the bond critical point of an unbent bond. It is low where closed shells touch, and higher where electrons are shared. Its place divides the distance into two radii.

| Pair | Distance (Å) | In the cell | Least density (e/Å³) | First radius (Å) | Second radius (Å) |
| --- | --- | --- | --- | --- | --- |
| Re–Re | 2.338 | 1 | 0.957 | 1.17 | 1.17 |
| Re–S2 | 2.195 | 2 | 0.960 | 1.12 | 1.08 |
| Re–S3 | 2.198 | 2 | 0.952 | 1.12 | 1.08 |
| Re–S1 | 2.204 | 2 | 0.943 | 1.12 | 1.08 |
| Cs1–F | 2.861 | 2 | 0.140 | 1.60 | 1.26 |
| Cs5–F | 2.879 | 2 | 0.136 | 1.58 | 1.30 |
| Cs4–F | 2.941 | 2 | 0.119 | 1.65 | 1.29 |
| Cs6–F | 3.014 | 2 | 0.104 | 1.66 | 1.36 |
| Cs3–F | 3.048 | 2 | 0.097 | 1.68 | 1.37 |
| Cs2–F | 3.124 | 2 | 0.084 | 1.72 | 1.41 |
| Cs1–S3 | 3.467 | 2 | 0.088 | 1.77 | 1.70 |
| Cs3–S1 | 3.486 | 2 | 0.085 | 1.74 | 1.74 |
| Cs4–S2 | 3.490 | 2 | 0.083 | 1.78 | 1.71 |
| Cs5–S1 | 3.515 | 2 | 0.081 | 1.76 | 1.76 |
| Cs2–S1 | 3.534 | 2 | 0.080 | 1.77 | 1.77 |
| Cs5–S3 | 3.550 | 2 | 0.076 | 1.77 | 1.77 |
| Cs6–S2 | 3.566 | 2 | 0.073 | 1.78 | 1.78 |
| Cs2–Cs5 | 3.670 | 1 | 0.061 | 1.83 | 1.83 |
| Cs3–Cs6 | 3.734 | 1 | 0.053 | 1.87 | 1.87 |
| Cs1–Cs6 | 3.812 | 1 | 0.045 | 1.91 | 1.91 |
| Cs4–Cs5 | 3.915 | 1 | 0.038 | 1.96 | 1.96 |
| Cs5–Cs6 | 3.951 | 2 | 0.035 | 1.98 | 1.98 |
| Cs2–Cs4 | 3.966 | 1 | 0.034 | 1.98 | 1.98 |
| Cs1–Cs3 | 3.972 | 1 | 0.034 | 1.99 | 1.99 |
| Cs2–Cs6 | 3.984 | 1 | 0.033 | 1.99 | 1.99 |
| Cs1–Cs2 | 3.996 | 2 | 0.032 | 2.00 | 2.00 |
| Cs3–Cs4 | 4.056 | 2 | 0.028 | 2.03 | 2.03 |
| Cs1–Cs5 | 4.226 | 1 | 0.022 | 2.11 | 2.11 |
| Cs3–Cs6 | 4.306 | 1 | 0.018 | 2.15 | 2.15 |
| Cs4–Cs5 | 4.396 | 1 | 0.016 | 2.20 | 2.20 |

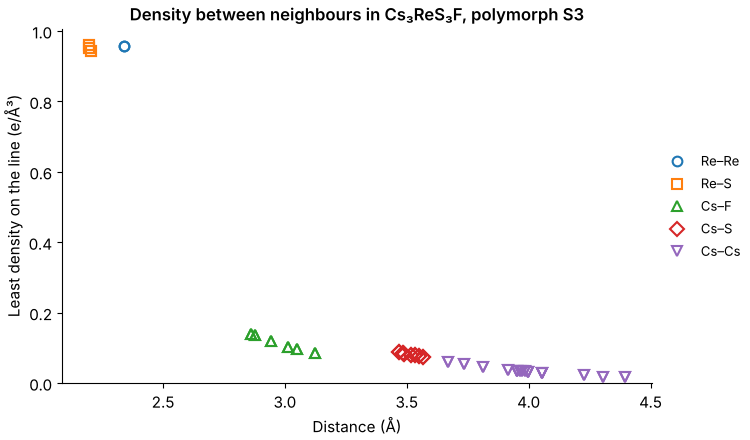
The least electron density on the straight line between each pair of neighbours, against their distance.

This is the density in e/Å³ along the densest contact of each pair of elements, against the share of the way from the first atom to the second.

| Share | Re–Re, 2.34 Å | Re–S, 2.19 Å | Cs–F, 2.86 Å | Cs–S, 3.47 Å | Cs–Cs, 3.67 Å |
| --- | --- | --- | --- | --- | --- |
| 0.15 | 45.1 | 60.1 | 21.1 | 9.13 | 6.94 |
| 0.20 | 13.9 | 17.6 | 5.74 | 2.51 | 2.08 |
| 0.25 | 6.53 | 8.08 | 2.24 | 1.26 | 1.08 |
| 0.30 | 3.39 | 4.16 | 1.28 | 0.703 | 0.574 |
| 0.35 | 1.93 | 2.27 | 0.788 | 0.372 | 0.287 |
| 0.40 | 1.29 | 1.4 | 0.47 | 0.195 | 0.142 |
| 0.45 | 1.03 | 1.06 | 0.278 | 0.113 | 0.0781 |
| 0.50 | 0.957 | 0.962 | 0.176 | 0.0878 | 0.0611 |
| 0.55 | 1.03 | 0.992 | 0.14 | 0.102 | 0.0803 |
| 0.60 | 1.29 | 1.1 | 0.165 | 0.155 | 0.147 |
| 0.65 | 1.93 | 1.24 | 0.267 | 0.262 | 0.294 |
| 0.70 | 3.39 | 1.4 | 0.508 | 0.451 | 0.582 |
| 0.75 | 6.53 | 1.64 | 1.08 | 0.749 | 1.08 |
| 0.80 | 13.9 | 2.96 | 2.36 | 1.12 | 2.08 |
| 0.85 | 45.2 | 11.2 | 5.14 | 1.66 | 6.94 |

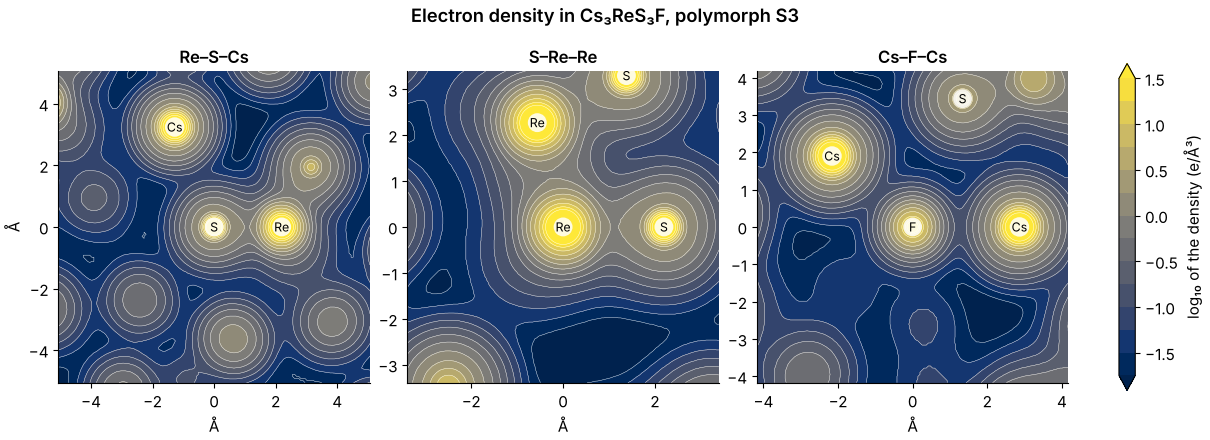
The density of all electrons in planes through Re–S–Cs, S–Re–Re and Cs–F–Cs, with contours a quarter of a decade apart. Atoms within 0.35 Å of a plane are labelled.

The electron localisation function, ELF, is near 1 where electrons pair, 0.5 in a uniform gas, and near 0 between closed shells. It was found from the smooth valence orbitals on a grid of 48×48×54 points, so it is only qualitative near a nucleus, and means nothing inside the cores. These are its values along the same lines.

| Share | Re–Re | Re–S | Cs–F | Cs–S | Cs–Cs |
| --- | --- | --- | --- | --- | --- |
| 0.25 | 0.70 | 0.76 | 0.87 | 0.90 | 0.91 |
| 0.30 | 0.55 | 0.63 | 0.89 | 0.88 | 0.88 |
| 0.35 | 0.42 | 0.45 | 0.87 | 0.78 | 0.77 |
| 0.40 | 0.39 | 0.34 | 0.78 | 0.46 | 0.44 |
| 0.45 | 0.42 | 0.37 | 0.50 | 0.12 | 0.08 |
| 0.50 | 0.44 | 0.52 | 0.16 | 0.06 | 0.03 |
| 0.55 | 0.42 | 0.68 | 0.05 | 0.15 | 0.09 |
| 0.60 | 0.39 | 0.78 | 0.10 | 0.51 | 0.46 |
| 0.65 | 0.42 | 0.81 | 0.33 | 0.78 | 0.79 |
| 0.70 | 0.55 | 0.78 | 0.63 | 0.86 | 0.88 |
| 0.75 | 0.70 | 0.69 | 0.79 | 0.89 | 0.91 |

| Pair | Mean ELF where the density is least |
| --- | --- |
| Re–Re | 0.44 |
| Re–S | 0.55 |
| Cs–F | 0.04 |
| Cs–S | 0.06 |
| Cs–Cs | 0.01 |

Its maxima above 0.6 that lie over 0.45 Å from every nucleus mark bonding pairs, lone pairs, or the closed outer shell of an anion or a cation. One this close to a heavy atom can lie inside its core. In a void with almost no density the function is unreliable. Those over 0.5 Å beyond the nearest atom's covalent radius aren't listed. This is the highest beside each site.

| Nearest site | ELF | Fractional position | Distance (Å) | Next nearest | Its distance (Å) |
| --- | --- | --- | --- | --- | --- |
| Cs5 | 0.92 | 0.667 0.417 0.333 | 0.91 | F | 2.38 |
| Cs1 | 0.92 | 0.333 0.354 0.685 | 0.88 | F | 2.48 |
| Cs4 | 0.91 | 0.771 0.146 0.556 | 0.88 | F | 2.72 |
| S2 | 0.91 | 0.417 0.792 0.537 | 0.85 | Cs6 | 2.78 |
| Cs6 | 0.91 | 0.188 0.500 0.389 | 0.90 | F | 2.41 |
| S3 | 0.91 | 0.333 0.312 0.019 | 0.86 | Cs5 | 2.83 |
| Cs3 | 0.91 | 0.229 0.125 0.444 | 0.92 | F | 2.66 |
| S1 | 0.91 | 0.417 0.729 0.130 | 0.88 | Cs5 | 2.65 |
| Cs2 | 0.91 | 0.896 0.646 0.778 | 0.87 | S2 | 3.06 |
| Re | 0.85 | 0.292 0.896 0.870 | 0.45 | S2 | 1.98 |
| F | 0.84 | 0.917 0.333 0.463 | 0.56 | Cs4 | 2.47 |

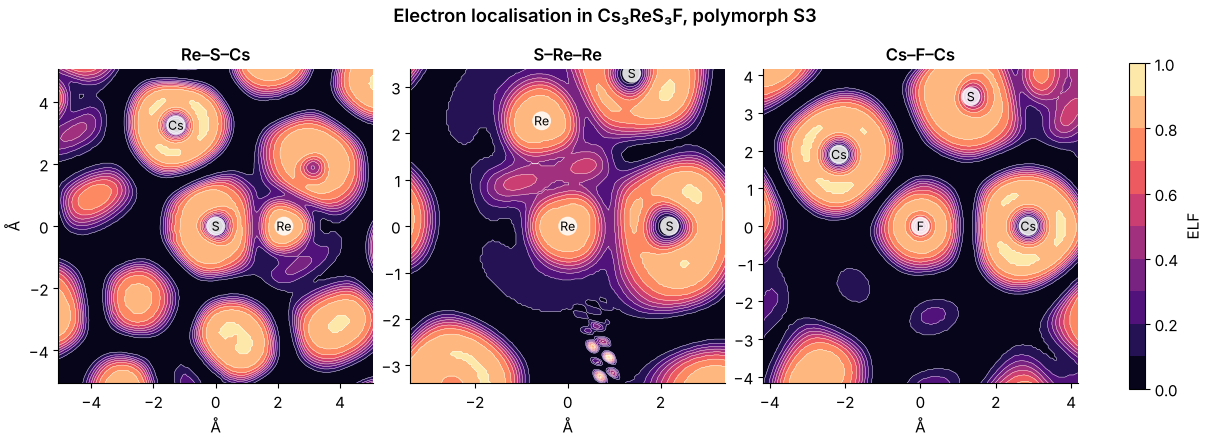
The electron localisation function of the valence electrons in planes through Re–S–Cs, S–Re–Re and Cs–F–Cs. Atoms within 0.35 Å of a plane are labelled, and values inside their cores mean nothing. Any specks or ragged edges where the density is low are numerical noise.

VASP averages an electron's electrostatic energy in the smooth density over a small sphere round each nucleus. Between atoms of one element, a lower energy tends to bind the core electrons more tightly. It isn't a core level, which also feels exchange and correlation, and the true shape of the atom's own shells inside its sphere. So calculated core levels can split by more or less. These are VASP's values in eV, with the atoms in order of atomic number.

```
 average (electrostatic) potential at core
       1-117.5934       2-117.5934       3-140.7244       4-140.7001       5-140.7244
       6-140.7001       7-140.6423       8-140.6423       9 -74.5869      10 -75.2546
      11 -74.8953      12 -74.8710      13 -74.8566      14 -75.3319      15-101.5963
      16-101.5962
```

| Site | Energy at the core (eV) | Below the element's mean (eV) | Madelung potential of the Bader charges (V) | Of the nominal charges (V) |
| --- | --- | --- | --- | --- |
| Cs1 | -74.587 | -0.38 | -6.15 | -7.70 |
| Cs2 | -75.255 | +0.29 | -5.75 | -8.48 |
| Cs3 | -74.895 | -0.07 | -6.15 | -8.49 |
| Cs4 | -74.871 | -0.10 | -6.25 | -8.21 |
| Cs5 | -74.857 | -0.11 | -6.46 | -10.68 |
| Cs6 | -75.332 | +0.37 | -6.22 | -10.71 |
| Re | -101.596 | 0.00 | -9.34 | -25.57 |
| S1 | -140.724 | +0.04 | +7.39 | +19.37 |
| S2 | -140.700 | +0.01 | +6.87 | +19.39 |
| S3 | -140.642 | -0.05 | +6.87 | +19.47 |
| F | -117.593 | 0.00 | +7.66 | +7.46 |

The Madelung potentials are Ewald sums over point charges at the other nuclei. A higher one binds electrons more tightly, but it leaves out the atom's own charge and the shapes of its neighbours, so it need not follow small shifts. Their energy, E = ½ Σ qV, is -3.12 eV per atom with the Bader charges and -15.83 with the nominal ones.
